# Photoelasticity: LiInAgAuI6, polymorph F1

The nominal charges in LiInAgAuI6 are Li +1, In +3, Ag +1, Au +1 and I -1.

## Ordering F1-1 (P1)

It stands for 69% of the polymorph at 300 K. Its modes are its own, so what follows isn't averaged with other orderings.

The modes are from r²SCAN+rVV10, and the response to a field from r²SCAN, in our DFT code.

A strain changes the refractive indices. The photoelastic tensor p is the slope of the inverse of ε∞ against the strain.

The relaxed cell was strained in each of the six ways, in both senses, with the atoms held at their fractional places. The stress in GPa, positive in tension, and the forces in eV/Å are from r²SCAN+rVV10 on a mesh of 5×4×2 k-points. ε∞ is from r²SCAN on a mesh of 4×3×1. Shears are engineering strains, and tensors are listed as xx, yy, zz, yz, xz and xy. Our DFT code returned:

```
strain xx +1%
stress 0.3575 0.3123 0.2646 -0.0548 0.0110 -0.0164
ε∞ 4.374097 4.176993 4.217961 -0.064882 0.010091 -0.024288
Li1 -0.00126 -0.00038 -0.00062
Li2 0.00193 -0.00046 -0.00310
Ag1 0.02805 -0.00143 0.00386
Ag2 -0.00410 -0.00766 -0.00795
In1 0.00370 -0.00095 0.00127
In2 0.00282 0.00145 0.00108
I1 0.03027 0.02037 -0.04175
I2 -0.03347 -0.08989 0.04500
I3 0.05261 -0.07539 0.05973
I4 -0.02649 0.04736 -0.00757
I5 -0.03011 -0.04476 -0.00614
I6 0.02955 0.01838 -0.03964
I7 -0.06593 0.09127 -0.03154
I8 0.03318 -0.02159 0.04166
I9 0.02311 -0.02709 0.03565
I10 -0.03312 0.04631 0.00711
I11 0.02544 0.09285 -0.05267
I12 -0.03208 -0.04471 -0.00604
Au1 -0.00049 -0.00217 0.00843
Au2 -0.00362 -0.00151 -0.00681

strain xx -1%
stress -0.3612 -0.3343 -0.2885 0.0565 -0.0133 0.0195
ε∞ 4.407896 4.238029 4.269507 -0.069472 0.012407 -0.023314
Li1 0.00003 0.00019 0.00067
Li2 -0.00235 0.00174 0.00442
Ag1 -0.03078 0.00171 -0.00515
Ag2 0.00623 0.01076 0.01002
In1 -0.00430 0.00059 0.00054
In2 0.00017 0.00070 0.00394
I1 -0.03055 -0.02156 0.04277
I2 0.03712 0.09474 -0.04572
I3 -0.05336 0.07744 -0.06145
I4 0.02617 -0.05048 0.00783
I5 0.03149 0.04708 0.00568
I6 -0.03002 -0.02087 0.03895
I7 0.07310 -0.09795 0.03304
I8 -0.03394 0.02293 -0.04458
I9 -0.02414 0.02845 -0.03779
I10 0.03391 -0.04823 -0.00706
I11 -0.02656 -0.09849 0.05521
I12 0.03010 0.04665 0.00570
Au1 -0.00613 0.00407 -0.01280
Au2 0.00379 0.00051 0.00576

strain yy +1%
stress 0.3166 0.4908 0.1753 -0.0135 0.0001 -0.0001
ε∞ 4.365303 4.195348 4.222671 -0.069025 0.010621 -0.023822
Li1 0.01581 0.00064 0.00013
Li2 0.01683 0.00542 0.00122
Ag1 -0.01155 -0.00014 0.00308
Ag2 0.01783 -0.00314 -0.01167
In1 0.07976 0.00094 0.00285
In2 0.08213 0.00524 0.00442
I1 0.00450 0.03203 -0.01529
I2 -0.04630 -0.10968 0.05756
I3 0.03886 -0.08196 0.05535
I4 -0.04889 0.10131 0.00622
I5 -0.05083 -0.10044 -0.01919
I6 0.00711 0.03006 -0.01429
I7 -0.05337 0.09275 -0.02647
I8 0.00499 -0.03304 0.01336
I9 0.00112 -0.04138 0.00977
I10 -0.05291 0.10032 0.01925
I11 0.02885 0.09915 -0.05912
I12 -0.05454 -0.10440 -0.01964
Au1 0.00864 0.00065 0.00349
Au2 0.01194 0.00566 -0.01103

strain yy -1%
stress -0.3300 -0.5225 -0.1914 0.0056 -0.0006 0.0009
ε∞ 4.416461 4.219282 4.264723 -0.065001 0.011855 -0.023776
Li1 -0.01938 -0.00093 -0.00014
Li2 -0.01941 -0.00483 -0.00014
Ag1 0.01680 0.00046 -0.00395
Ag2 -0.02095 0.00539 0.01260
In1 -0.08984 -0.00175 -0.00129
In2 -0.08888 -0.00339 0.00016
I1 -0.00344 -0.03364 0.01463
I2 0.05181 0.11580 -0.05957
I3 -0.03874 0.08338 -0.05637
I4 0.05325 -0.10871 -0.00803
I5 0.05677 0.10728 0.02080
I6 -0.00667 -0.03306 0.01196
I7 0.05896 -0.09776 0.02667
I8 -0.00428 0.03475 -0.01442
I9 -0.00078 0.04385 -0.01003
I10 0.05822 -0.10649 -0.02118
I11 -0.03046 -0.10468 0.06255
I12 0.05732 0.11112 0.02159
Au1 -0.01685 0.00075 -0.00663
Au2 -0.01347 -0.00754 0.01080

strain zz +1%
stress 0.2728 0.1779 0.4414 -0.1027 0.0024 0.0018
ε∞ 4.367972 4.183380 4.226861 -0.068505 0.012380 -0.023485
Li1 -0.01744 -0.00024 0.00025
Li2 -0.01403 -0.00061 0.00346
Ag1 0.02329 0.00048 0.00224
Ag2 -0.01991 0.00081 -0.00449
In1 -0.07860 -0.00157 -0.00242
In2 -0.07726 0.00244 0.00696
I1 0.05099 0.03216 -0.08891
I2 0.00603 -0.06388 0.04501
I3 0.02195 -0.04793 0.06754
I4 0.00507 0.02469 -0.04020
I5 -0.00427 -0.01684 0.00241
I6 0.05004 0.03266 -0.09096
I7 0.00313 0.04151 -0.01771
I8 0.05181 -0.03148 0.08594
I9 0.04156 -0.04275 0.08841
I10 -0.00432 0.01788 -0.00483
I11 0.00910 0.05758 -0.06020
I12 -0.00545 -0.01770 0.00813
Au1 -0.03140 0.02902 0.00539
Au2 -0.01030 -0.01622 -0.00602

strain zz -1%
stress -0.2802 -0.1888 -0.4849 0.1122 -0.0023 -0.0003
ε∞ 4.413631 4.231217 4.260742 -0.065988 0.010084 -0.024130
Li1 0.01825 0.00001 -0.00025
Li2 0.01579 0.00203 -0.00305
Ag1 -0.02423 -0.00090 -0.00397
Ag2 0.02421 0.00153 0.00612
In1 0.08735 0.00071 0.00514
In2 0.08900 -0.00017 -0.00283
I1 -0.05545 -0.03538 0.09360
I2 -0.00539 0.06763 -0.04695
I3 -0.01977 0.04875 -0.07148
I4 -0.00822 -0.02762 0.04539
I5 0.00445 0.01816 -0.00349
I6 -0.05476 -0.03751 0.09439
I7 -0.00117 -0.04383 0.01863
I8 -0.05646 0.03464 -0.09207
I9 -0.04712 0.04644 -0.09555
I10 0.00380 -0.01874 0.00575
I11 -0.00856 -0.06121 0.06427
I12 0.00239 0.01863 -0.00981
Au1 0.02527 -0.03088 -0.01210
Au2 0.01059 0.01770 0.00824

strain yz +2%
stress -0.1164 -0.0260 -0.2270 0.2803 -0.0012 -0.0028
ε∞ 4.382763 4.194899 4.233412 -0.062341 0.010884 -0.025937
Li1 0.02721 0.00042 -0.00004
Li2 0.02230 0.00046 -0.00256
Ag1 -0.02044 -0.00082 -0.00562
Ag2 0.03138 -0.00788 0.01013
In1 0.12390 0.01047 0.00201
In2 0.13448 0.00233 0.00413
I1 -0.04201 -0.03172 0.06906
I2 0.06097 0.09862 -0.07593
I3 -0.08508 0.08317 -0.07035
I4 -0.03157 0.02986 0.04647
I5 -0.03777 -0.03864 -0.03663
I6 -0.04387 -0.03258 0.06942
I7 0.05359 -0.05294 0.04833
I8 -0.04390 0.03135 -0.06875
I9 -0.03519 0.02866 -0.07179
I10 -0.03804 0.04023 0.03923
I11 -0.07236 -0.09752 0.07686
I12 -0.03764 -0.04324 -0.04046
Au1 0.02832 -0.02004 0.03335
Au2 0.00572 -0.00019 -0.02686

strain yz -2%
stress 0.1063 0.0127 0.2024 -0.2795 -0.0001 0.0028
ε∞ 4.400091 4.220963 4.254830 -0.071565 0.011795 -0.021637
Li1 -0.02794 -0.00075 0.00003
Li2 -0.02200 0.00122 0.00315
Ag1 0.02087 0.00216 0.00215
Ag2 -0.02937 0.00795 -0.00542
In1 -0.12165 -0.01162 -0.00043
In2 -0.12932 -0.00058 0.00062
I1 0.04006 0.03056 -0.06621
I2 -0.05476 -0.09227 0.07123
I3 0.08134 -0.08011 0.06693
I4 0.03136 -0.03239 -0.04429
I5 0.03952 0.04124 0.03502
I6 0.04158 0.02991 -0.06793
I7 -0.04807 0.04897 -0.04720
I8 0.04149 -0.02999 0.06414
I9 0.03232 -0.02729 0.06750
I10 0.03908 -0.04211 -0.03785
I11 0.06640 0.09081 -0.07036
I12 0.03606 0.04550 0.03907
Au1 -0.03238 0.01740 -0.03712
Au2 -0.00460 0.00140 0.02695

strain xz +2%
stress 0.0151 -0.0101 -0.0172 0.0025 0.4727 -0.0866
ε∞ 4.390061 4.207637 4.243314 -0.066871 0.020662 -0.025017
Li1 0.00074 0.03454 -0.04229
Li2 -0.01484 0.02729 -0.02911
Ag1 0.00171 -0.02726 0.06438
Ag2 0.00720 0.04324 -0.07419
In1 0.01190 0.14710 -0.18861
In2 0.00119 0.15177 -0.17980
I1 -0.09225 -0.05113 0.12147
I2 0.05869 0.05664 0.01563
I3 0.08772 -0.07735 0.00735
I4 0.00225 -0.04368 0.02150
I5 -0.01270 -0.04596 -0.00292
I6 -0.08744 -0.04860 0.11354
I7 -0.05455 0.05392 0.00232
I8 0.08566 -0.04690 0.10832
I9 0.07778 -0.03874 0.10459
I10 0.01439 -0.04723 -0.00148
I11 -0.06937 -0.07454 0.00505
I12 -0.01812 -0.04039 -0.00583
Au1 -0.01088 0.01725 -0.02619
Au2 0.01091 0.01005 -0.01372

strain xz -2%
stress -0.0335 -0.0115 -0.0267 0.0035 -0.4737 0.0875
ε∞ 4.393039 4.207345 4.245243 -0.067004 0.002010 -0.022643
Li1 0.00147 -0.03480 0.04229
Li2 0.01683 -0.02624 0.03151
Ag1 -0.00424 0.02877 -0.06642
Ag2 -0.00261 -0.04081 0.07321
In1 0.00019 -0.14765 0.19051
In2 0.01460 -0.15030 0.18462
I1 0.08511 0.04612 -0.11035
I2 -0.05358 -0.04880 -0.01867
I3 -0.09200 0.08351 -0.01156
I4 -0.00457 0.03980 -0.01628
I5 0.01312 0.04921 -0.00027
I6 0.08075 0.04240 -0.10407
I7 0.05940 -0.05991 -0.00146
I8 -0.09364 0.05222 -0.12126
I9 -0.08469 0.04407 -0.11654
I10 -0.01469 0.04469 0.00428
I11 0.06463 0.06479 0.00116
I12 0.01485 0.04306 0.00330
Au1 0.00922 -0.02060 0.02531
Au2 -0.01018 -0.00953 0.01067

strain xy +2%
stress -0.0527 -0.0301 -0.0123 0.0009 -0.0879 0.5887
ε∞ 4.389600 4.205953 4.242479 -0.067478 0.010282 -0.022369
Li1 -0.00280 0.03890 0.02833
Li2 -0.00451 0.03766 0.02105
Ag1 0.00373 -0.03625 -0.02475
Ag2 -0.02619 0.04448 0.03013
In1 -0.01541 0.18269 0.12645
In2 -0.00154 0.18398 0.13605
I1 0.04477 0.00269 -0.04133
I2 -0.12952 -0.08346 0.07020
I3 -0.13408 0.08136 -0.08300
I4 0.10288 -0.11920 -0.04065
I5 -0.08932 -0.10561 -0.03838
I6 0.03615 0.00831 -0.04478
I7 0.17182 -0.11191 0.07188
I8 -0.04681 0.00909 -0.04398
I9 -0.04012 0.00582 -0.04025
I10 0.10155 -0.12279 -0.04044
I11 0.14196 0.05530 -0.05935
I12 -0.09302 -0.11017 -0.03842
Au1 -0.02994 0.02303 0.00959
Au2 0.01041 0.01610 0.00163

strain xy -2%
stress 0.0191 -0.0280 -0.0166 0.0065 0.0866 -0.5849
ε∞ 4.393366 4.209427 4.245607 -0.067241 0.012101 -0.025364
Li1 -0.00179 -0.03901 -0.02827
Li2 0.00120 -0.03633 -0.01951
Ag1 0.00226 0.03633 0.02380
Ag2 0.02022 -0.04097 -0.02976
In1 0.00106 -0.18265 -0.12492
In2 -0.00880 -0.18178 -0.13119
I1 -0.04400 -0.00678 0.04161
I2 0.14137 0.10367 -0.07813
I3 0.12558 -0.06932 0.07387
I4 -0.09563 0.10508 0.03896
I5 0.09796 0.11854 0.04098
I6 -0.03590 -0.01306 0.04346
I7 -0.15367 0.09263 -0.06558
I8 0.04682 -0.00499 0.04183
I9 0.04120 -0.00163 0.03874
I10 -0.09307 0.11008 0.03737
I11 -0.14826 -0.07484 0.06979
I12 0.09823 0.12288 0.04129
Au1 0.01779 -0.01755 -0.01074
Au2 -0.01259 -0.02029 -0.00361
```

For the strain xx, ε∞ xx has the slope (4.374097 − 4.407896)/0.02 = -1.6900. The slope of the inverse is −ε∞⁻¹ (slope) ε∞⁻¹. Here and for the indices, ε∞ is the unstrained one of the permittivity's run, from a mesh of 4×3×1, whose xx, yy, zz, yz, xz and xy are 4.4546, 4.2497, 4.3347, -0.0735, 0.0339, -0.0084. With the light's pairs xx, yy, zz, yz, xz and xy as rows and the strains as columns, and averaged over the symmetry, p with the atoms held is:

```
 0.085   0.129   0.115   0.022   0.004   0.005
 0.169   0.067   0.133   0.036   0.000   0.005
 0.137   0.112   0.091   0.028   0.003   0.004
-0.007   0.014   0.011  -0.011   0.000   0.001
 0.004   0.001  -0.008   0.001  -0.024   0.002
 0.003   0.000  -0.001   0.006   0.003  -0.004
```

The strain's forces shift the atoms by the inverse of the force constants times those forces, and the Raman tensors turn the shifts into a further change of ε∞, 4π/V times their product. That adds:

```
 0.109   0.142   0.098  -0.039   0.003  -0.005
 0.205   0.261   0.156  -0.049   0.004  -0.005
 0.100   0.129   0.150  -0.053   0.002  -0.003
-0.033  -0.051  -0.069   0.034   0.001   0.002
-0.003  -0.002   0.001  -0.001   0.036  -0.026
-0.015  -0.003  -0.008   0.002  -0.028   0.067
```

So the whole tensor is:

```
 0.194   0.271   0.213  -0.017   0.007  -0.001
 0.374   0.328   0.288  -0.013   0.003  -0.001
 0.237   0.241   0.240  -0.025   0.005   0.001
-0.041  -0.037  -0.058   0.023   0.001   0.003
 0.001  -0.001  -0.007   0.000   0.012  -0.024
-0.012  -0.002  -0.009   0.008  -0.025   0.063
```

The strain xx was repeated from a mesh of 5×4×2, which returned these values of ε∞ for its two senses:

```
4.422882 4.212719 4.307595 -0.071370 0.029963 -0.012854
4.458736 4.274903 4.359023 -0.075455 0.032319 -0.011282
```

Its largest entry is p₂₁ = 0.374. The tests of the frequencies move the ions' part by up to 0.0002, and an error of 11% in every Raman tensor, half of the largest change that the finer mesh made in a tensor's square, by up to 0.0290. That repeat moves its column by up to 0.0052. In quadrature, and rounded up, that is ±0.030. The cutoff and the size of the strains weren't tested.

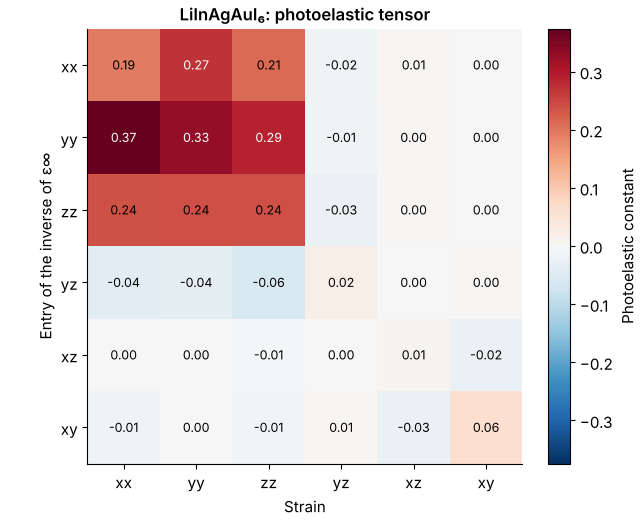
The photoelastic constants of ordering F1-1 (P1), with the atoms free: the change of each entry of the inverse of ε∞ for each strain.

The same stresses and forces give the elastic constants in GPa, with the atoms free:

```
15.9  12.4  12.1   0.9   0.5   0.2
12.4  16.4   7.5   0.8   0.0   0.3
12.1   7.5  19.9  -0.5   0.0   0.0
 0.9   0.8  -0.5   5.6   0.0   0.0
 0.5   0.0   0.0   0.0   9.9  -0.2
 0.2   0.3   0.0   0.0  -0.2   9.2
```

Their inverse gives the strains for a pressure of 1 GPa as -0.9614, -4.0748, -2.8923, 0.4898, 0.0351, 0.1375%. Through p, ε∞ then changes by 0.37998, 0.46055 and 0.36281 along x, y and z, and over 2n that is 0.09002, 0.11170 and 0.08713 in the index for each GPa.

Sound bends light in proportion to n⁶p²/ρv³. The density ρ is 5369 kg/m³, and the speed v of a compression along each axis, taken as √(C/ρ) with that axis's own constant, is 1718, 1749 and 1928 m/s. With the light's polarisation as rows and the sound's direction as columns, the figures in 10⁻¹⁵ s³/kg are:

```
122.05  225.71  104.37
394.40  287.31  165.92
167.92  164.91  122.31
```

That leaves out the coupling to shear waves along an axis of low symmetry.

The error bars are numerical, and rounded up. They leave out the functional's own error, which is usually the larger, and all effects of temperature.

## Ordering S9 (P1)

It stands for 29% of the polymorph at 300 K. Its modes are its own, so what follows isn't averaged with other orderings.

The modes are from r²SCAN+rVV10, and the response to a field from r²SCAN, in our DFT code.

A strain changes the refractive indices. The photoelastic tensor p is the slope of the inverse of ε∞ against the strain.

The relaxed cell was strained in each of the six ways, in both senses, with the atoms held at their fractional places. The stress in GPa, positive in tension, and the forces in eV/Å are from r²SCAN+rVV10 on a mesh of 5×4×2 k-points. ε∞ is from r²SCAN on a mesh of 4×3×1. Shears are engineering strains, and tensors are listed as xx, yy, zz, yz, xz and xy. Our DFT code returned:

```
strain xx +1%
stress 0.3646 0.3228 0.2501 -0.0464 0.0033 -0.0184
ε∞ 4.339988 4.226363 4.104521 -0.011486 -0.014500 -0.034503
Li1 -0.00179 -0.00219 -0.00541
Li2 -0.00216 -0.00021 -0.00051
Ag1 -0.00271 -0.00921 -0.00247
Ag2 -0.02070 0.00423 0.00648
In1 -0.00499 -0.00181 -0.00013
In2 -0.00031 0.00102 0.00225
I1 0.03312 0.02230 -0.03929
I2 -0.03030 -0.04642 -0.00568
I3 0.02393 -0.03102 0.03673
I4 -0.03271 0.04795 0.00644
I5 -0.02674 -0.04434 -0.00532
I6 0.03657 0.10304 -0.05458
I7 -0.02175 0.04816 -0.00938
I8 0.06719 -0.08717 0.06222
I9 0.03512 -0.02367 0.04234
I10 -0.05556 0.08635 -0.02002
I11 0.03232 0.02224 -0.04249
I12 -0.03069 -0.08177 0.03321
Au1 0.00632 -0.01351 -0.00226
Au2 -0.00417 0.00603 -0.00212

strain xx -1%
stress -0.3636 -0.3417 -0.2686 0.0483 -0.0056 0.0181
ε∞ 4.369901 4.286047 4.154183 -0.016157 -0.013220 -0.034278
Li1 0.00071 0.00112 0.00422
Li2 0.00024 0.00026 0.00067
Ag1 0.00647 0.01137 0.00970
Ag2 0.02513 -0.00387 -0.00724
In1 0.00308 0.00194 0.00299
In2 0.00036 -0.00113 -0.00252
I1 -0.03274 -0.02193 0.04176
I2 0.03115 0.04856 0.00645
I3 -0.02349 0.02987 -0.03708
I4 0.03456 -0.04924 -0.00873
I5 0.02813 0.04669 0.00510
I6 -0.04132 -0.10969 0.05441
I7 0.02336 -0.05111 0.00839
I8 -0.07050 0.09204 -0.06219
I9 -0.03569 0.02391 -0.04451
I10 0.05923 -0.08913 0.02149
I11 -0.03228 -0.02259 0.04442
I12 0.02751 0.08206 -0.03593
Au1 -0.01024 0.01538 -0.00384
Au2 0.00632 -0.00452 0.00244

strain yy +1%
stress 0.3273 0.5391 0.1663 0.0027 -0.0018 -0.0045
ε∞ 4.333676 4.245361 4.110365 -0.015603 -0.013737 -0.034513
Li1 0.01337 0.00285 0.00274
Li2 0.01476 0.00082 0.00031
Ag1 0.01739 -0.00223 -0.01487
Ag2 -0.02577 0.00009 -0.00040
In1 0.07595 0.00453 0.00503
In2 0.07823 0.00067 0.00099
I1 0.00925 0.03455 -0.01430
I2 -0.05091 -0.10285 -0.01744
I3 0.00135 -0.04846 0.01147
I4 -0.05243 0.10247 0.01731
I5 -0.05071 -0.10592 -0.02029
I6 0.02728 0.09664 -0.04981
I7 -0.04706 0.10390 0.00690
I8 0.03924 -0.07805 0.04824
I9 0.00640 -0.03539 0.01397
I10 -0.06171 0.13271 -0.01969
I11 0.00525 0.03413 -0.01512
I12 -0.05267 -0.14592 0.05190
Au1 0.02405 0.02489 -0.02186
Au2 0.02877 -0.01942 0.01491

strain yy -1%
stress -0.3372 -0.5739 -0.1771 -0.0120 0.0006 0.0023
ε∞ 4.376081 4.266755 4.148233 -0.011693 -0.013999 -0.034251
Li1 -0.01694 -0.00467 -0.00445
Li2 -0.01905 -0.00087 -0.00023
Ag1 -0.01927 0.00360 0.02162
Ag2 0.03036 0.00075 0.00114
In1 -0.08789 -0.00525 -0.00280
In2 -0.08807 -0.00077 -0.00128
I1 -0.00770 -0.03461 0.01503
I2 0.05640 0.10967 0.02027
I3 0.00074 0.04867 -0.00985
I4 0.05888 -0.10809 -0.02159
I5 0.05711 0.11345 0.02255
I6 -0.03104 -0.10143 0.04861
I7 0.05374 -0.11162 -0.01010
I8 -0.04007 0.08008 -0.04588
I9 -0.00544 0.03605 -0.01417
I10 0.06620 -0.14032 0.02034
I11 -0.00376 -0.03493 0.01519
I12 0.05207 0.15392 -0.05667
Au1 -0.02719 -0.02792 0.01872
Au2 -0.02908 0.02427 -0.01646

strain zz +1%
stress 0.2582 0.1683 0.3993 -0.0848 0.0005 0.0039
ε∞ 4.327920 4.229009 4.110939 -0.015199 -0.013029 -0.033523
Li1 -0.01570 -0.00187 0.00297
Li2 -0.01715 -0.00009 0.00017
Ag1 -0.02526 -0.00225 -0.00282
Ag2 0.00894 0.00439 0.00683
In1 -0.08002 0.00256 0.00646
In2 -0.07986 -0.00183 -0.00550
I1 0.05018 0.03437 -0.08345
I2 -0.00418 -0.01722 0.00539
I3 0.04246 -0.04359 0.08724
I4 -0.00344 0.01877 -0.00768
I5 -0.00420 -0.01861 0.00657
I6 0.00414 0.03944 -0.04027
I7 0.00888 0.02510 -0.03978
I8 0.01214 -0.03142 0.04454
I9 0.05151 -0.03240 0.08248
I10 0.00751 0.04155 -0.01282
I11 0.05151 0.03292 -0.08514
I12 0.00631 -0.05960 0.03437
Au1 0.00034 -0.00866 -0.01019
Au2 -0.01412 0.01844 0.01062

strain zz -1%
stress -0.2604 -0.1750 -0.4326 0.0922 -0.0013 -0.0063
ε∞ 4.381582 4.282999 4.147875 -0.012470 -0.014718 -0.035253
Li1 0.01632 0.00087 -0.00486
Li2 0.01715 0.00010 -0.00006
Ag1 0.03178 0.00438 0.01009
Ag2 -0.01156 -0.00493 -0.00865
In1 0.08619 -0.00263 -0.00431
In2 0.08878 0.00139 0.00632
I1 -0.05357 -0.03604 0.08896
I2 0.00389 0.01833 -0.00545
I3 -0.04640 0.04439 -0.09201
I4 0.00405 -0.01895 0.00643
I5 0.00486 0.01993 -0.00802
I6 -0.00620 -0.04111 0.03856
I7 -0.00997 -0.02769 0.04309
I8 -0.01064 0.03192 -0.04291
I9 -0.05567 0.03424 -0.08736
I10 -0.00754 -0.04174 0.01418
I11 -0.05545 -0.03507 0.09026
I12 -0.01200 0.06002 -0.03802
Au1 -0.00096 0.01064 0.00799
Au2 0.01692 -0.01807 -0.01424

strain yz +2%
stress -0.0964 0.0096 -0.1856 0.2582 0.0083 -0.0076
ε∞ 4.351395 4.243506 4.122167 -0.008497 -0.013975 -0.036009
Li1 0.02573 0.00539 -0.00444
Li2 0.02621 0.00072 0.00016
Ag1 0.03727 -0.01390 0.00442
Ag2 -0.03097 -0.01070 0.00229
In1 0.13489 0.00410 0.00288
In2 0.12533 0.00976 0.00215
I1 -0.04652 -0.03326 0.07364
I2 -0.03851 -0.03701 -0.03724
I3 -0.03724 0.02940 -0.07323
I4 -0.03736 0.03923 0.03990
I5 -0.03631 -0.04525 -0.04134
I6 -0.07498 -0.07447 0.04347
I7 -0.03112 0.02958 0.04554
I8 -0.07321 0.06631 -0.04066
I9 -0.04365 0.03120 -0.06864
I10 0.04705 -0.03516 0.04202
I11 -0.04092 -0.03198 0.06956
I12 0.05466 0.08190 -0.06116
Au1 0.00871 -0.01317 -0.02524
Au2 0.03093 -0.00272 0.02590

strain yz -2%
stress 0.0931 -0.0194 0.1681 -0.2588 -0.0103 0.0037
ε∞ 4.359247 4.269970 4.137095 -0.018800 -0.013482 -0.032719
Li1 -0.02636 -0.00644 0.00208
Li2 -0.02761 -0.00082 -0.00005
Ag1 -0.03325 0.01388 0.00593
Ag2 0.03053 0.01278 -0.00436
In1 -0.13462 -0.00493 -0.00028
In2 -0.12228 -0.01025 -0.00243
I1 0.04498 0.03354 -0.06909
I2 0.03958 0.03921 0.03670
I3 0.03563 -0.03066 0.07064
I4 0.03941 -0.04040 -0.04071
I5 0.03839 0.04820 0.04023
I6 0.06826 0.07024 -0.04399
I7 0.03283 -0.03208 -0.04466
I8 0.07099 -0.06398 0.04293
I9 0.04136 -0.03092 0.06483
I10 -0.04523 0.03215 -0.04071
I11 0.03928 0.03170 -0.06592
I12 -0.05589 -0.07815 0.05505
Au1 -0.00913 0.01403 0.02235
Au2 -0.02689 0.00289 -0.02854

strain xz +2%
stress 0.0011 -0.0113 -0.0174 0.0123 0.4619 -0.0898
ε∞ 4.353488 4.256007 4.128330 -0.013313 -0.007436 -0.032528
Li1 -0.01409 0.02876 -0.03169
Li2 0.00058 0.03399 -0.04173
Ag1 0.01659 0.04748 -0.07527
Ag2 0.00870 -0.04520 0.03518
In1 0.00045 0.15291 -0.17943
In2 0.01468 0.14701 -0.19002
I1 -0.08927 -0.04966 0.11491
I2 -0.01323 -0.04640 -0.00260
I3 0.07792 -0.04268 0.10327
I4 0.01554 -0.04686 -0.00247
I5 -0.01664 -0.04023 -0.00733
I6 -0.08633 -0.08067 0.00617
I7 -0.00175 -0.04401 0.02523
I8 0.10445 -0.07066 0.00041
I9 0.08564 -0.04712 0.10764
I10 -0.04039 0.05604 0.02149
I11 -0.09445 -0.05012 0.12229
I12 0.03942 0.05662 0.02596
Au1 0.02354 0.02071 -0.01253
Au2 -0.03138 0.02011 -0.01950

strain xz -2%
stress -0.0168 -0.0064 -0.0211 -0.0063 -0.4633 0.0869
ε∞ 4.357432 4.256445 4.131131 -0.013788 -0.019993 -0.036256
Li1 0.01558 -0.02994 0.03126
Li2 0.00105 -0.03401 0.04183
Ag1 -0.00993 -0.04572 0.07839
Ag2 -0.00870 0.04624 -0.03447
In1 0.01106 -0.15351 0.18182
In2 -0.00136 -0.14722 0.19009
I1 0.08305 0.04622 -0.10256
I2 0.01300 0.04936 0.00069
I3 -0.08355 0.04541 -0.11325
I4 -0.01490 0.04503 0.00283
I5 0.01655 0.04358 0.00491
I6 0.08225 0.07189 -0.00391
I7 0.00061 0.03981 -0.02053
I8 -0.10593 0.07692 -0.00232
I9 -0.09368 0.05143 -0.11948
I10 0.04082 -0.05875 -0.01960
I11 0.08726 0.04583 -0.11049
I12 -0.04306 -0.05270 -0.03176
Au1 -0.02610 -0.01888 0.00624
Au2 0.03599 -0.02100 0.02029

strain xy +2%
stress -0.0504 -0.0352 -0.0003 -0.0025 -0.0893 0.5905
ε∞ 4.352747 4.254136 4.128201 -0.013230 -0.012983 -0.027333
Li1 -0.00802 0.03305 0.02231
Li2 -0.00306 0.03745 0.02786
Ag1 -0.02353 0.05209 0.03793
Ag2 0.00385 -0.05982 -0.04397
In1 -0.00987 0.17884 0.13604
In2 -0.00982 0.18116 0.12405
I1 0.04168 0.01193 -0.04513
I2 -0.09261 -0.10570 -0.03726
I3 -0.04548 0.00337 -0.04124
I4 0.10489 -0.12314 -0.04107
I5 -0.09029 -0.10652 -0.03924
I6 0.16918 0.05955 -0.06120
I7 0.10497 -0.11774 -0.04263
I8 -0.16402 0.09360 -0.06875
I9 -0.04939 0.01059 -0.04309
I10 0.15014 -0.11463 0.06592
I11 0.04745 0.00383 -0.03942
I12 -0.10463 -0.08077 0.06650
Au1 -0.01476 0.01094 0.00772
Au2 -0.00668 0.03191 0.01465

strain xy -2%
stress 0.0227 -0.0216 -0.0206 0.0088 0.0878 -0.5898
ε∞ 4.358380 4.259093 4.131140 -0.014633 -0.014872 -0.041592
Li1 0.00449 -0.03356 -0.02355
Li2 -0.00214 -0.03733 -0.02772
Ag1 0.01922 -0.04971 -0.03181
Ag2 -0.00397 0.05963 0.04366
In1 -0.00467 -0.17826 -0.13328
In2 -0.00345 -0.18116 -0.12466
I1 -0.04086 -0.01405 0.04717
I2 0.10065 0.11867 0.04088
I3 0.04815 -0.00092 0.04137
I4 -0.09534 0.11091 0.03584
I5 0.09825 0.11931 0.04210
I6 -0.18101 -0.08035 0.06686
I7 -0.09610 0.10394 0.03981
I8 0.15068 -0.07900 0.06328
I9 0.04943 -0.00762 0.04153
I10 -0.13203 0.09474 -0.05999
I11 -0.04634 -0.00705 0.04075
I12 0.11184 0.09931 -0.07533
Au1 0.01589 -0.01510 -0.01488
Au2 0.00731 -0.02241 -0.01203
```

For the strain xx, ε∞ xx has the slope (4.339988 − 4.369901)/0.02 = -1.4956. The slope of the inverse is −ε∞⁻¹ (slope) ε∞⁻¹. Here and for the indices, ε∞ is the unstrained one of the permittivity's run, from a mesh of 4×3×1, whose xx, yy, zz, yz, xz and xy are 4.4126, 4.2983, 4.2181, -0.0161, 0.0082, -0.0181. With the light's pairs xx, yy, zz, yz, xz and xy as rows and the strains as columns, and averaged over the symmetry, p with the atoms held is:

```
 0.077   0.109   0.138   0.010   0.005   0.007
 0.161   0.058   0.146   0.036   0.001   0.007
 0.139   0.107   0.104   0.021   0.004   0.004
-0.012   0.011   0.008  -0.014  -0.001  -0.002
 0.003  -0.001  -0.005   0.001  -0.017  -0.003
 0.002   0.001  -0.003   0.005  -0.005  -0.019
```

The strain's forces shift the atoms by the inverse of the force constants times those forces, and the Raman tensors turn the shifts into a further change of ε∞, 4π/V times their product. That adds:

```
 0.092   0.139   0.086  -0.032   0.010  -0.001
 0.164   0.274   0.141  -0.050   0.001  -0.001
 0.137   0.136   0.131  -0.042   0.003  -0.007
-0.057  -0.055  -0.063   0.026   0.005   0.007
 0.008   0.001  -0.001   0.003   0.036  -0.029
-0.009  -0.003   0.000   0.003  -0.023   0.060
```

So the whole tensor is:

```
 0.168   0.248   0.224  -0.021   0.015   0.007
 0.325   0.332   0.288  -0.014   0.002   0.005
 0.276   0.242   0.235  -0.021   0.007  -0.003
-0.069  -0.043  -0.055   0.012   0.004   0.006
 0.011   0.000  -0.006   0.004   0.019  -0.032
-0.008  -0.002  -0.003   0.008  -0.028   0.042
```

The strain xx was repeated from a mesh of 5×4×2, which returned these values of ε∞ for its two senses:

```
4.384777 4.262200 4.192207 -0.014848 0.004847 -0.022185
4.416422 4.322981 4.241541 -0.018899 0.006100 -0.021397
```

Its largest entry is p₂₂ = 0.332. The tests of the frequencies move the ions' part by up to 0.0003, and an error of 12% in every Raman tensor, half of the largest change that the finer mesh made in a tensor's square, by up to 0.0315. That repeat moves its column by up to 0.0045. In quadrature, and rounded up, that is ±0.032. The cutoff and the size of the strains weren't tested.

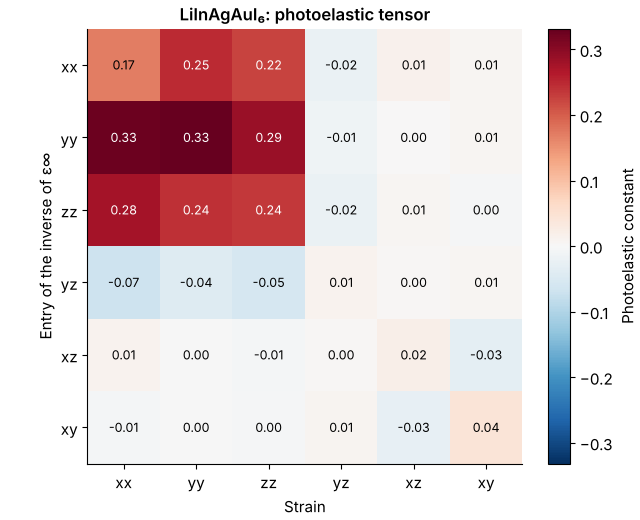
The photoelastic constants of ordering S9 (P1), with the atoms free: the change of each entry of the inverse of ε∞ for each strain.

The same stresses and forces give the elastic constants in GPa, with the atoms free:

```
13.3  10.5  12.5   0.7   0.8   0.5
10.5  16.3   7.2   0.9   0.0   0.5
12.5   7.2  19.1  -0.4   0.2   0.2
 0.7   0.9  -0.4   5.0   0.3   0.2
 0.8   0.0   0.2   0.3   9.2  -0.5
 0.5   0.5   0.2   0.2  -0.5   7.6
```

Their inverse gives the strains for a pressure of 1 GPa as -3.3176, -3.2711, -1.8341, 0.9188, 0.3354, 0.4801%. Through p, ε∞ then changes by 0.34904, 0.49995 and 0.38497 along x, y and z, and over 2n that is 0.08308, 0.12057 and 0.09372 in the index for each GPa.

Sound bends light in proportion to n⁶p²/ρv³. The density ρ is 5330 kg/m³, and the speed v of a compression along each axis, taken as √(C/ρ) with that axis's own constant, is 1579, 1747 and 1892 m/s. With the light's polarisation as rows and the sound's direction as columns, the figures in 10⁻¹⁵ s³/kg are:

```
116.22  185.52  119.39
400.52  307.42  181.93
273.29  155.12  114.93
```

That leaves out the coupling to shear waves along an axis of low symmetry.

The error bars are numerical, and rounded up. They leave out the functional's own error, which is usually the larger, and all effects of temperature.

```
Our DFT code, r²SCAN+rVV10, the stress and forces of a strained cell: 20 atoms (P1 at rest), 5×4×2 k-points, 500 eV, 3.6 min (median of 11 runs) on 16 CPU threads (Intel(R) Xeon(R) Processor @ 2.30GHz)
Our DFT code, r²SCAN, ε∞ of a strained cell: 20 atoms (P1 at rest), 4×3×1 k-points, 500 eV, 5.1 min (median of 12 runs) on 16 CPU threads (Intel(R) Xeon(R) Processor @ 2.30GHz)
Our DFT code, r²SCAN+rVV10, the stress and forces of a strained cell: 20 atoms (P1 at rest), 5×4×2 k-points, 500 eV, 3.6 min on 16 CPU threads (Intel(R) Xeon(R) Processor)
Our DFT code, r²SCAN, ε∞ of a strained cell, from a finer mesh: 20 atoms (P1 at rest), 5×4×2 k-points, 500 eV, 14.7 min (median of 2 runs) on 16 CPU threads (Intel(R) Xeon(R) Processor @ 2.30GHz)
```
